# Polymorphs under pressure: SrCuHg3Au2I12, polymorph S514

DFT here is VASP in r²SCAN+rVV10.

The nominal charges in SrCuHg3Au2I12 are Sr +2, Cu +2, Hg +2, Au +1 and I -1.

## The polymorphs of SrCuHg3Au2I12 under pressure

Pressure favours the denser polymorph, since its free energy rises at a rate equal to its volume. All are counted from S514, which has the lowest free energy at 300 K among those calculated in DFT, though it need not have the lowest static energy. To first order, one that lies ΔF above it and differs in volume by ΔV overtakes it at P = −ΔF/ΔV, where one GPa times one Å³ is 6.2415 meV. The static energy ΔE gives a second estimate, without vibrations or the orderings' entropy.

No new runs are needed for this. A static energy is that of the polymorph's lowest state, as it was relaxed for the ranking in r²SCAN+rVV10, with no spin–orbit coupling, and a volume is the mean over its states by their shares at 300 K. The free energies are those of the polymorphs' ranking, which adds the learned potential's harmonic vibrations and the orderings' entropy to DFT's energies. A relaxation settles a volume only roughly, so a ΔV within a chosen 0.5%, here 0.188 Å³/atom, is taken to leave the crossing unresolved.

| polymorph | volume (Å³/atom) | ΔV (Å³/atom) | ΔF at 300 K (meV/atom) | static ΔE (meV/atom) | crossing at 300 K (GPa) | static crossing (GPa) |
| --- | --- | --- | --- | --- | --- | --- |
| S514 | 37.541 | 0.000 | 0.00 | 0.00 | — | — |
| S455 | 37.902 | +0.361 | +0.16 | -0.79 | none | already lower |
| S1 | 37.997 | +0.456 | +3.42 | -1.47 | none | already lower |
| S708 | 38.642 | +1.101 | +5.22 | +6.96 | none | none |
| S2 | 37.964 | +0.423 | +5.37 | +1.12 | none | none |
| S10 | 37.608 | +0.067 | +5.61 | +1.34 | unresolved | unresolved |
| S34 | 38.898 | +1.357 | +5.61 | +1.83 | none | none |
| F1 | 38.065 | +0.524 | +5.82 | +2.11 | none | none |
| F1-1 | 37.710 | +0.169 | +6.13 | +1.92 | unresolved | unresolved |
| S65 | 39.334 | +1.793 | +6.32 | +3.34 | none | none |
| S46 | 38.766 | +1.225 | +6.57 | +3.30 | none | none |
| S12 | 38.748 | +1.207 | +6.73 | +2.14 | none | none |
| S5 | 38.468 | +0.927 | +6.73 | +1.60 | none | none |
| S44 | 38.979 | +1.438 | +6.79 | +3.39 | none | none |
| S95 | 38.709 | +1.168 | +7.11 | +4.59 | none | none |
| S35 | 38.431 | +0.890 | +7.26 | +2.83 | none | none |
| S11 | 39.005 | +1.464 | +7.32 | +3.00 | none | none |
| S4 | 38.760 | +1.219 | +7.39 | +2.12 | none | none |
| S349 | 38.014 | +0.473 | +7.55 | +3.38 | none | none |
| S52 | 38.110 | +0.569 | +7.68 | +2.68 | none | none |
| S72 | 37.823 | +0.282 | +7.72 | +3.03 | none | none |
| S59 | 39.271 | +1.730 | +7.90 | +4.87 | none | none |
| S9 | 38.905 | +1.364 | +8.11 | +3.08 | none | none |
| S223 | 38.380 | +0.839 | +9.34 | +6.06 | none | none |
| S133 | 38.038 | +0.497 | +9.81 | +5.61 | none | none |
| S98 | 38.389 | +0.848 | +12.16 | +7.70 | none | none |
| S1503 | 38.846 | +1.305 | +14.24 | +17.36 | none | none |

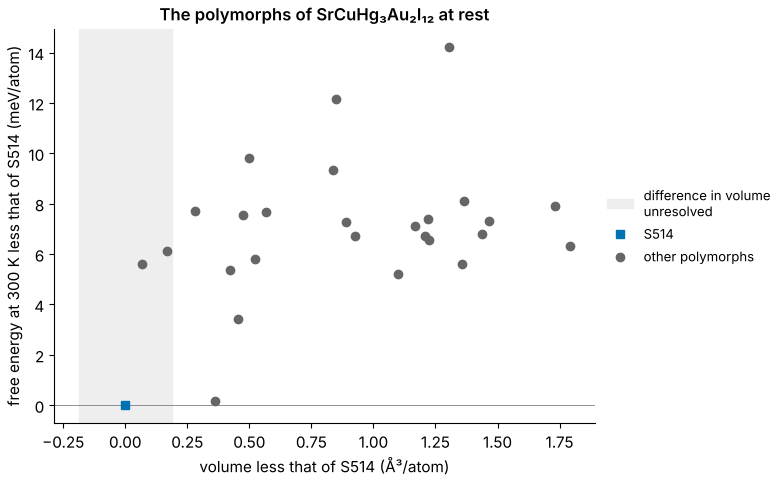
Each polymorph's free energy at 300 K against its static volume, both counted from those of S514. Pressure favours the points to the left.

First order neglects that two polymorphs may compress differently, so it holds only at a pressure that is small beside the bulk modulus. That of S514 is 11.9 GPa, and the order is followed to a fifth of it, 2.4 GPa. No polymorph that is more than 0.5% denser overtakes S514 at 300 K up to 2.4 GPa.

### How far to trust it

The thermal terms are the learned potential's and harmonic, which is poor for a polymorph with soft modes, and nothing here measures their error. The volumes are static ones at rest, so thermal expansion is left out. Only polymorphs that were calculated in DFT are compared, so a denser one that is high at rest would be missed, and so would decomposition into other compounds.
